# Local structure and the atoms' vibrations: Dy5Al2N3F12, polymorph S1

The nominal charges in Dy5Al2N3F12 are Dy +3, Al +3, N -3 and F -1.

The phonons here are calculated in the learned interatomic potential that was used for the structure search.

Total scattering and X-ray absorption fine structure see distances between atoms, blurred by vibration. Neighbours tend to move together, so the blur is less than their separate motions would give. For two atoms joined by the unit vector d, the mean square relative displacement is σ² = d·U₁·d + d·U₂·d − 2⟨(d·u₁)(d·u₂)⟩, where U is an atom's own mean square displacement and the last term is summed over all the phonons with their phases.

## Polymorph S1

The phonons are the learned potential's, from a supercell of 3212 atoms and a mesh of 10×8×4 wave vectors. Distances are those of its static structure, with no thermal expansion.

### Near contacts

Each row is a set of contacts that symmetry makes equal, in the first shell of its two elements. Two elements are listed if their shortest distance is within 1.25 times the larger of their nearest-neighbour distances. A shell ends at the widest gap in their distances that begins within 1.35 times the shortest. σ² is in Å². The last column is the share of the two atoms' separate motion at 300 K that their moving together removes.

| Pair | Length (Å) | In the primitive cell | σ² at 20 K | σ² at 100 K | σ² at 200 K | σ² at 300 K | σ² at 450 K | σ² at 600 K | Correlation |
| --- | --- | --- | --- | --- | --- | --- | --- | --- | --- |
| Al–N | 1.822 | 1 | 0.0025 | 0.0025 | 0.0026 | 0.0027 | 0.0032 | 0.0037 | 74% |
| Al–N | 1.823 | 1 | 0.0025 | 0.0025 | 0.0026 | 0.0027 | 0.0032 | 0.0037 | 74% |
| Al–N | 1.834 | 1 | 0.0026 | 0.0026 | 0.0027 | 0.0029 | 0.0034 | 0.0040 | 73% |
| Al–N | 1.834 | 1 | 0.0026 | 0.0026 | 0.0027 | 0.0029 | 0.0034 | 0.0040 | 73% |
| Al–N | 1.837 | 1 | 0.0025 | 0.0025 | 0.0026 | 0.0028 | 0.0033 | 0.0039 | 72% |
| Al–N | 1.838 | 1 | 0.0025 | 0.0026 | 0.0026 | 0.0028 | 0.0033 | 0.0039 | 72% |
| Al–N | 1.839 | 1 | 0.0025 | 0.0025 | 0.0026 | 0.0028 | 0.0033 | 0.0039 | 73% |
| Al–N | 1.841 | 1 | 0.0026 | 0.0026 | 0.0027 | 0.0029 | 0.0034 | 0.0040 | 71% |
| Al–N | 1.850 | 1 | 0.0026 | 0.0026 | 0.0027 | 0.0030 | 0.0035 | 0.0042 | 69% |
| Al–N | 1.855 | 1 | 0.0026 | 0.0027 | 0.0028 | 0.0030 | 0.0036 | 0.0042 | 69% |
| Al–N | 1.881 | 1 | 0.0028 | 0.0028 | 0.0030 | 0.0033 | 0.0039 | 0.0048 | 66% |
| Al–N | 1.881 | 1 | 0.0028 | 0.0028 | 0.0030 | 0.0033 | 0.0040 | 0.0048 | 67% |
| Dy–N | 2.251 | 1 | 0.0026 | 0.0028 | 0.0033 | 0.0040 | 0.0053 | 0.0067 | 64% |
| Dy–N | 2.262 | 1 | 0.0027 | 0.0029 | 0.0035 | 0.0043 | 0.0057 | 0.0072 | 64% |
| Dy–N | 2.273 | 1 | 0.0027 | 0.0029 | 0.0034 | 0.0041 | 0.0055 | 0.0069 | 63% |
| Dy–N | 2.277 | 1 | 0.0027 | 0.0029 | 0.0035 | 0.0042 | 0.0056 | 0.0071 | 63% |
| Dy–N | 2.301 | 1 | 0.0029 | 0.0031 | 0.0036 | 0.0044 | 0.0059 | 0.0074 | 60% |
| Dy–N | 2.306 | 1 | 0.0030 | 0.0031 | 0.0037 | 0.0045 | 0.0060 | 0.0076 | 59% |
| Dy–N | 2.339 | 1 | 0.0032 | 0.0034 | 0.0041 | 0.0052 | 0.0070 | 0.0089 | 58% |
| Dy–N | 2.346 | 1 | 0.0033 | 0.0035 | 0.0043 | 0.0053 | 0.0072 | 0.0093 | 58% |
| Dy–N | 2.349 | 1 | 0.0031 | 0.0033 | 0.0041 | 0.0052 | 0.0070 | 0.0090 | 50% |
| Dy–N | 2.357 | 1 | 0.0031 | 0.0034 | 0.0042 | 0.0053 | 0.0072 | 0.0092 | 48% |
| Dy–N | 2.360 | 1 | 0.0032 | 0.0035 | 0.0043 | 0.0054 | 0.0073 | 0.0094 | 50% |
| Dy–N | 2.362 | 1 | 0.0032 | 0.0035 | 0.0043 | 0.0054 | 0.0073 | 0.0093 | 50% |
| Al–F | 1.813 | 1 | 0.0030 | 0.0030 | 0.0032 | 0.0037 | 0.0047 | 0.0058 | 67% |
| Al–F | 1.814 | 1 | 0.0030 | 0.0030 | 0.0032 | 0.0037 | 0.0047 | 0.0058 | 66% |
| Al–F | 1.869 | 1 | 0.0036 | 0.0037 | 0.0041 | 0.0050 | 0.0066 | 0.0083 | 60% |
| Al–F | 1.872 | 1 | 0.0036 | 0.0037 | 0.0042 | 0.0051 | 0.0067 | 0.0085 | 59% |
| Dy–F | 2.155 | 1 | 0.0025 | 0.0026 | 0.0029 | 0.0036 | 0.0048 | 0.0061 | 80% |
| Dy–F | 2.159 | 1 | 0.0025 | 0.0025 | 0.0029 | 0.0035 | 0.0047 | 0.0060 | 74% |
| Dy–F | 2.161 | 1 | 0.0025 | 0.0026 | 0.0029 | 0.0036 | 0.0048 | 0.0060 | 74% |
| Dy–F | 2.164 | 1 | 0.0026 | 0.0027 | 0.0031 | 0.0038 | 0.0051 | 0.0064 | 78% |
| Dy–F | 2.166 | 1 | 0.0026 | 0.0026 | 0.0031 | 0.0038 | 0.0051 | 0.0065 | 73% |
| Dy–F | 2.173 | 1 | 0.0027 | 0.0028 | 0.0034 | 0.0042 | 0.0057 | 0.0074 | 83% |
| Dy–F | 2.181 | 1 | 0.0026 | 0.0027 | 0.0032 | 0.0040 | 0.0053 | 0.0068 | 73% |
| Dy–F | 2.199 | 1 | 0.0029 | 0.0031 | 0.0038 | 0.0048 | 0.0066 | 0.0085 | 79% |
| Dy–F | 2.212 | 1 | 0.0029 | 0.0032 | 0.0040 | 0.0051 | 0.0071 | 0.0092 | 63% |
| Dy–F | 2.213 | 1 | 0.0026 | 0.0027 | 0.0033 | 0.0041 | 0.0055 | 0.0071 | 73% |
| Dy–F | 2.220 | 1 | 0.0029 | 0.0031 | 0.0038 | 0.0048 | 0.0066 | 0.0085 | 64% |
| Dy–F | 2.220 | 1 | 0.0027 | 0.0028 | 0.0034 | 0.0043 | 0.0058 | 0.0075 | 72% |
| Dy–F | 2.226 | 1 | 0.0029 | 0.0031 | 0.0038 | 0.0049 | 0.0067 | 0.0086 | 64% |
| Dy–F | 2.241 | 1 | 0.0029 | 0.0030 | 0.0037 | 0.0047 | 0.0065 | 0.0084 | 66% |
| Dy–F | 2.249 | 1 | 0.0029 | 0.0031 | 0.0038 | 0.0049 | 0.0067 | 0.0086 | 65% |
| Dy–F | 2.258 | 1 | 0.0031 | 0.0033 | 0.0041 | 0.0052 | 0.0072 | 0.0094 | 57% |
| Dy–F | 2.261 | 1 | 0.0032 | 0.0035 | 0.0044 | 0.0057 | 0.0080 | 0.0104 | 73% |
| Dy–F | 2.265 | 1 | 0.0033 | 0.0038 | 0.0052 | 0.0069 | 0.0097 | 0.0126 | 71% |
| Dy–F | 2.265 | 1 | 0.0032 | 0.0034 | 0.0042 | 0.0055 | 0.0076 | 0.0099 | 57% |
| Dy–F | 2.266 | 1 | 0.0033 | 0.0037 | 0.0050 | 0.0066 | 0.0093 | 0.0120 | 55% |
| Dy–F | 2.275 | 1 | 0.0031 | 0.0034 | 0.0044 | 0.0057 | 0.0080 | 0.0104 | 55% |
| Dy–F | 2.279 | 1 | 0.0032 | 0.0034 | 0.0043 | 0.0055 | 0.0077 | 0.0100 | 59% |
| Dy–F | 2.281 | 1 | 0.0034 | 0.0037 | 0.0048 | 0.0063 | 0.0088 | 0.0115 | 71% |
| Dy–F | 2.285 | 1 | 0.0030 | 0.0032 | 0.0039 | 0.0050 | 0.0069 | 0.0089 | 55% |
| Dy–F | 2.285 | 1 | 0.0030 | 0.0032 | 0.0039 | 0.0051 | 0.0070 | 0.0090 | 55% |
| Dy–F | 2.285 | 1 | 0.0033 | 0.0035 | 0.0044 | 0.0058 | 0.0081 | 0.0105 | 58% |
| Dy–F | 2.289 | 1 | 0.0030 | 0.0033 | 0.0043 | 0.0057 | 0.0079 | 0.0102 | 61% |
| Dy–F | 2.292 | 1 | 0.0036 | 0.0042 | 0.0060 | 0.0081 | 0.0115 | 0.0150 | 66% |
| Dy–F | 2.299 | 1 | 0.0033 | 0.0037 | 0.0049 | 0.0065 | 0.0092 | 0.0120 | 52% |
| Dy–F | 2.299 | 1 | 0.0029 | 0.0032 | 0.0040 | 0.0051 | 0.0071 | 0.0091 | 56% |
| Dy–F | 2.303 | 1 | 0.0032 | 0.0035 | 0.0046 | 0.0061 | 0.0086 | 0.0111 | 46% |
| Dy–F | 2.305 | 1 | 0.0033 | 0.0037 | 0.0048 | 0.0063 | 0.0089 | 0.0116 | 48% |
| Dy–F | 2.306 | 1 | 0.0032 | 0.0036 | 0.0047 | 0.0062 | 0.0088 | 0.0114 | 49% |
| Dy–F | 2.306 | 1 | 0.0031 | 0.0035 | 0.0047 | 0.0062 | 0.0087 | 0.0113 | 56% |
| Dy–F | 2.309 | 1 | 0.0031 | 0.0033 | 0.0042 | 0.0055 | 0.0076 | 0.0099 | 58% |
| Dy–F | 2.311 | 1 | 0.0030 | 0.0033 | 0.0042 | 0.0054 | 0.0075 | 0.0097 | 54% |
| Dy–F | 2.316 | 1 | 0.0031 | 0.0034 | 0.0043 | 0.0056 | 0.0078 | 0.0101 | 59% |
| Dy–F | 2.316 | 1 | 0.0034 | 0.0038 | 0.0051 | 0.0068 | 0.0096 | 0.0125 | 55% |
| Dy–F | 2.319 | 1 | 0.0035 | 0.0039 | 0.0054 | 0.0072 | 0.0102 | 0.0132 | 56% |
| Dy–F | 2.345 | 1 | 0.0035 | 0.0041 | 0.0056 | 0.0076 | 0.0107 | 0.0140 | 43% |
| Dy–F | 2.352 | 1 | 0.0033 | 0.0037 | 0.0050 | 0.0066 | 0.0093 | 0.0122 | 48% |
| Dy–F | 2.353 | 1 | 0.0033 | 0.0037 | 0.0050 | 0.0067 | 0.0095 | 0.0123 | 48% |
| Dy–F | 2.360 | 1 | 0.0037 | 0.0040 | 0.0054 | 0.0072 | 0.0102 | 0.0133 | 48% |
| Dy–F | 2.367 | 1 | 0.0038 | 0.0042 | 0.0056 | 0.0075 | 0.0107 | 0.0139 | 46% |
| Dy–F | 2.381 | 1 | 0.0036 | 0.0041 | 0.0058 | 0.0078 | 0.0110 | 0.0144 | 44% |
| Dy–F | 2.385 | 1 | 0.0041 | 0.0047 | 0.0066 | 0.0091 | 0.0130 | 0.0170 | 48% |
| Dy–F | 2.389 | 1 | 0.0038 | 0.0043 | 0.0059 | 0.0080 | 0.0114 | 0.0149 | 49% |
| Dy–F | 2.392 | 1 | 0.0037 | 0.0044 | 0.0063 | 0.0085 | 0.0122 | 0.0159 | 42% |
| Dy–F | 2.392 | 1 | 0.0042 | 0.0048 | 0.0068 | 0.0094 | 0.0134 | 0.0176 | 46% |
| Dy–F | 2.393 | 1 | 0.0041 | 0.0048 | 0.0069 | 0.0094 | 0.0134 | 0.0176 | 36% |
| Dy–F | 2.403 | 1 | 0.0039 | 0.0045 | 0.0064 | 0.0086 | 0.0123 | 0.0161 | 45% |
| Dy–F | 2.408 | 1 | 0.0043 | 0.0052 | 0.0076 | 0.0105 | 0.0151 | 0.0199 | 32% |
| Dy–F | 2.408 | 1 | 0.0039 | 0.0044 | 0.0061 | 0.0083 | 0.0118 | 0.0154 | 44% |
| Dy–F | 2.410 | 1 | 0.0039 | 0.0044 | 0.0061 | 0.0083 | 0.0118 | 0.0155 | 44% |
| Dy–F | 2.411 | 1 | 0.0034 | 0.0040 | 0.0057 | 0.0077 | 0.0110 | 0.0143 | 32% |
| Dy–F | 2.434 | 1 | 0.0041 | 0.0047 | 0.0068 | 0.0092 | 0.0132 | 0.0173 | 34% |
| Dy–F | 2.436 | 1 | 0.0036 | 0.0044 | 0.0063 | 0.0086 | 0.0123 | 0.0161 | 27% |
| Dy–F | 2.447 | 1 | 0.0042 | 0.0049 | 0.0070 | 0.0096 | 0.0137 | 0.0180 | 34% |
| Dy–F | 2.459 | 1 | 0.0043 | 0.0051 | 0.0074 | 0.0102 | 0.0146 | 0.0192 | 31% |
| Dy–F | 2.472 | 1 | 0.0046 | 0.0055 | 0.0081 | 0.0112 | 0.0162 | 0.0213 | 28% |
| Dy–F | 2.725 | 1 | 0.0094 | 0.0208 | 0.0385 | 0.0568 | 0.0846 | 0.1125 | −32% |

Where a shell is narrow, a measurement sees its thermal σ² and the static variance of its lengths added together. By kind, and split at any gap of over 0.2 Å, these are:

| Pair | Contacts in the primitive cell | Mean length (Å) | Static variance (Å²) | Thermal σ² at 20 K (Å²) | At 300 K | Range of lengths (Å) | Range of σ² at 300 K |
| --- | --- | --- | --- | --- | --- | --- | --- |
| Al–N | 12 | 1.845 | 0.0003 | 0.0026 | 0.0029 | 1.822 to 1.881 | 0.0027 to 0.0033 |
| Dy–N | 12 | 2.315 | 0.0016 | 0.0030 | 0.0048 | 2.251 to 2.362 | 0.0040 to 0.0054 |
| Al–F | 4 | 1.842 | 0.0008 | 0.0033 | 0.0044 | 1.813 to 1.872 | 0.0037 to 0.0051 |
| Dy–F from 2.15 Å | 60 | 2.305 | 0.0070 | 0.0033 | 0.0065 | 2.155 to 2.472 | 0.0035 to 0.0112 |
| Dy–F from 2.73 Å | 1 | 2.725 | 0.0000 | 0.0094 | 0.0568 | 2.725 to 2.725 | 0.0568 to 0.0568 |

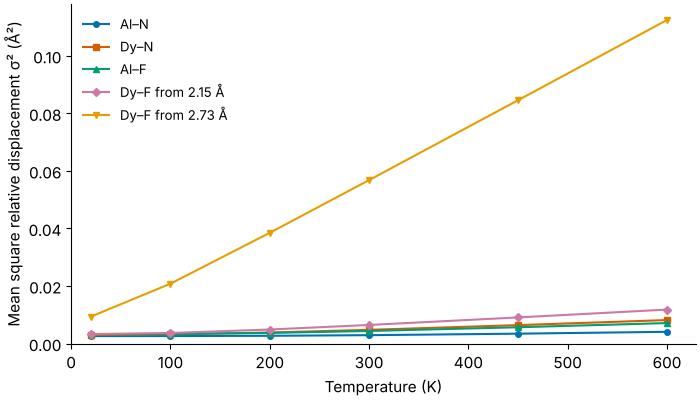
The mean σ² of each kind of near contact in S1. A stiff bond has a small value that rises slowly.

### Pair distribution

Every pair within 13.5 Å adds a Gaussian of variance σ² at its distance. With ρᵢⱼ(r) the pairs of two elements per Å and per atom, each counted from both of its atoms, ρ the atoms per Å³ and w an element's weight, G(r) = Σ wᵢ·wⱼ·ρᵢⱼ(r)/(⟨w⟩²·r) − 4πr·ρ. Here ρ = 1/13.516. For X-rays w is taken as the atomic number, and for neutrons it is the natural element's scattering length in pymatgen's table. At 300 K, in 1/Å²:

| r (Å) | X-rays | neutrons |
| --- | --- | --- |
| 1.20 | −1.12 | −1.12 |
| 1.30 | −1.21 | −1.21 |
| 1.40 | −1.30 | −1.30 |
| 1.50 | −1.39 | −1.39 |
| 1.60 | −1.49 | −1.49 |
| 1.70 | −1.55 | −1.52 |
| 1.80 | −1.26 | −0.83 |
| 1.90 | −1.45 | −1.13 |
| 2.00 | −1.79 | −1.77 |
| 2.10 | −0.79 | −0.67 |
| 2.20 | 2.30 | 3.17 |
| 2.30 | 3.85 | 5.67 |
| 2.40 | 1.56 | 2.71 |
| 2.50 | −0.83 | −0.24 |
| 2.60 | −1.80 | −1.14 |
| 2.70 | −2.07 | −1.34 |
| 2.80 | −1.98 | −1.09 |
| 2.90 | −1.33 | −0.47 |
| 3.00 | −1.64 | −0.54 |
| 3.10 | −1.83 | −0.94 |
| 3.20 | −2.21 | −1.45 |
| 3.30 | −1.99 | −1.43 |
| 3.40 | −1.79 | −1.08 |
| 3.50 | −0.39 | −0.28 |
| 3.60 | 1.16 | 0.19 |
| 3.70 | 1.25 | −0.22 |
| 3.80 | 2.61 | 0.18 |
| 3.90 | 2.90 | 0.42 |
| 4.00 | 2.52 | 0.47 |
| 4.10 | 2.48 | 0.81 |
| 4.20 | 1.94 | 0.84 |
| 4.30 | 1.45 | 0.60 |
| 4.40 | 1.01 | 0.42 |
| 4.50 | 0.15 | 0.46 |
| 4.60 | −0.12 | 0.80 |
| 4.70 | −0.26 | 0.97 |
| 4.80 | −0.36 | 1.11 |
| 4.90 | −0.16 | 1.18 |
| 5.00 | 0.02 | 0.82 |
| 5.10 | −0.68 | −0.09 |
| 5.20 | −1.37 | −0.81 |
| 5.30 | −1.31 | −0.99 |
| 5.40 | −1.47 | −1.09 |
| 5.50 | −2.04 | −1.41 |
| 5.60 | −2.20 | −1.59 |
| 5.70 | −1.17 | −1.05 |
| 5.80 | 1.03 | 0.11 |
| 5.90 | 3.29 | 1.38 |
| 6.00 | 3.01 | 1.39 |
| 6.10 | 0.58 | 0.21 |
| 6.20 | −0.37 | −0.20 |
| 6.30 | −0.40 | 0.12 |
| 6.40 | −0.97 | −0.16 |
| 6.50 | −1.55 | −0.84 |
| 6.60 | −1.01 | −0.76 |
| 6.70 | 0.19 | −0.02 |
| 6.80 | 0.87 | 0.48 |
| 6.90 | 0.88 | 0.54 |
| 7.00 | 0.15 | 0.11 |
| 7.10 | −0.76 | −0.41 |
| 7.20 | −1.11 | −0.54 |
| 7.30 | −0.57 | −0.21 |
| 7.40 | −0.12 | −0.14 |
| 7.50 | −0.56 | −0.35 |
| 7.60 | −0.60 | 0.05 |
| 7.70 | 0.40 | 0.75 |
| 7.80 | 2.29 | 1.59 |
| 7.90 | 3.22 | 1.91 |
| 8.00 | 1.76 | 1.14 |

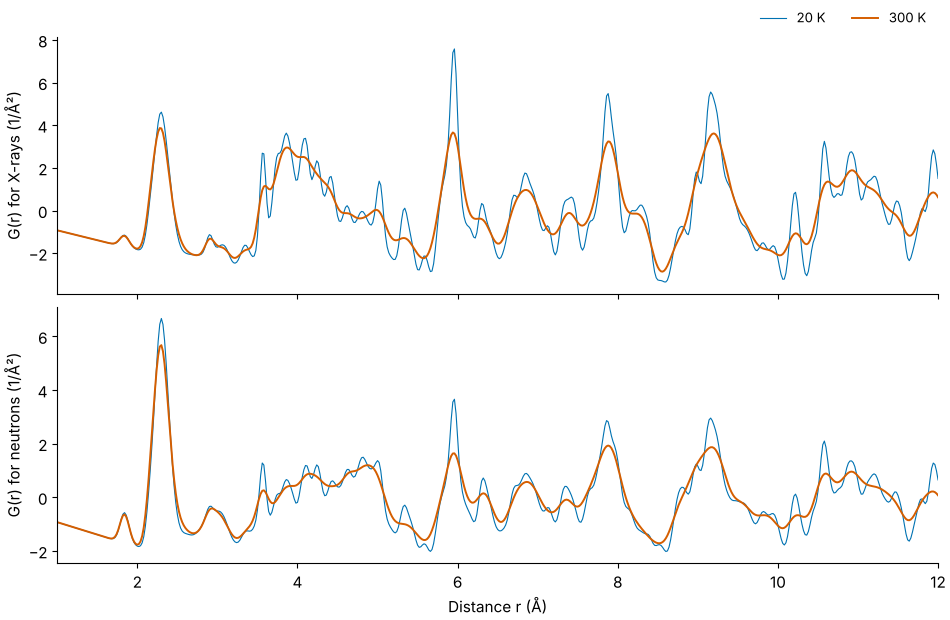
The reduced pair distribution function of S1 at 20 and 300 K, weighted for X-rays and for neutrons. The peaks' widths come from harmonic vibration alone, with no instrument's blur.

### Kinetic energies and isotopes

An atom's kinetic energy K is half of its share of every mode's energy, and its mean force constant is its mass times its mean square angular frequency. K exceeds the classical 3kT/2 by an amount that, when hot, goes as the force constant over the mass, so among one element's sites the stiffest draws the heavy isotopes most. Modes too soft to count elsewhere are given their classical energy here. For a nominal isotope one unit heavier than the element's mean mass m, whether or not it has one, ln β = (K/kT − 3/2)/(m + 1), to first order in the mass. For the first site below at 300 K that is (62.285/25.852 − 1.5)/(14.01 + 1) = 60.59×10⁻³. Between two phases at equilibrium the difference of their 1000 ln β is the vibrational part of the fractionation, per thousand. In the heaviest elements the nucleus's size matters more.

| Element | Atoms | Nearest neighbour (Å) | K at 20 K (meV) | K at 300 K | K at 600 K | Force constant (N/m) | 1000 ln β at 300 K | At 600 K |
| --- | --- | --- | --- | --- | --- | --- | --- | --- |
| N | 1 | 1.837 | 53.294 | 62.285 | 90.755 | 307 | 60.59 | 17.01 |
| N | 1 | 1.839 | 52.862 | 61.962 | 90.556 | 302 | 59.76 | 16.75 |
| N | 1 | 1.850 | 49.982 | 59.721 | 89.203 | 270 | 53.98 | 15.01 |
| N | 1 | 1.855 | 49.612 | 59.475 | 89.057 | 266 | 53.35 | 14.82 |
| N | 1 | 1.822 | 53.246 | 62.086 | 90.583 | 302 | 60.08 | 16.79 |
| N | 1 | 1.823 | 53.132 | 62.009 | 90.539 | 301 | 59.88 | 16.73 |
| F | 1 | 2.305 | 24.845 | 44.558 | 80.541 | 91 | 11.18 | 2.89 |
| F | 1 | 2.155 | 26.287 | 45.591 | 81.106 | 109 | 13.18 | 3.43 |
| F | 1 | 2.164 | 26.782 | 45.833 | 81.233 | 112 | 13.65 | 3.56 |
| F | 1 | 2.199 | 27.147 | 45.772 | 81.190 | 111 | 13.53 | 3.51 |
| F | 1 | 2.213 | 28.788 | 46.623 | 81.651 | 125 | 15.17 | 3.96 |
| F | 1 | 2.299 | 24.200 | 44.301 | 80.403 | 87 | 10.68 | 2.75 |
| F | 1 | 2.173 | 27.551 | 46.002 | 81.314 | 115 | 13.97 | 3.63 |
| F | 1 | 2.303 | 25.425 | 44.939 | 80.749 | 97 | 11.92 | 3.09 |
| F | 1 | 1.872 | 27.669 | 46.019 | 81.336 | 116 | 14.01 | 3.66 |
| F | 1 | 1.869 | 27.503 | 45.962 | 81.308 | 115 | 13.90 | 3.63 |
| F | 1 | 2.212 | 24.083 | 44.553 | 80.551 | 91 | 11.17 | 2.90 |
| F | 1 | 2.275 | 24.863 | 44.568 | 80.545 | 91 | 11.20 | 2.89 |
| F | 1 | 2.279 | 27.707 | 45.871 | 81.239 | 112 | 13.72 | 3.56 |
| F | 1 | 2.285 | 27.407 | 45.704 | 81.148 | 110 | 13.40 | 3.47 |
| F | 1 | 2.261 | 26.174 | 45.029 | 80.784 | 98 | 12.09 | 3.12 |
| F | 1 | 2.220 | 28.658 | 46.489 | 81.575 | 123 | 14.91 | 3.89 |
| F | 1 | 2.266 | 23.424 | 44.090 | 80.297 | 83 | 10.27 | 2.65 |
| F | 1 | 2.281 | 26.400 | 45.147 | 80.847 | 100 | 12.32 | 3.18 |
| F | 1 | 2.258 | 23.691 | 43.979 | 80.233 | 81 | 10.06 | 2.59 |
| F | 1 | 2.265 | 23.251 | 43.790 | 80.133 | 78 | 9.69 | 2.49 |
| F | 1 | 2.159 | 24.116 | 44.905 | 80.752 | 98 | 11.85 | 3.09 |
| F | 1 | 2.161 | 23.860 | 44.772 | 80.680 | 96 | 11.59 | 3.02 |
| F | 1 | 1.814 | 27.980 | 46.330 | 81.523 | 122 | 14.61 | 3.84 |
| F | 1 | 1.813 | 27.842 | 46.258 | 81.484 | 120 | 14.47 | 3.80 |
| Al | 1 | 1.813 | 42.330 | 55.015 | 86.487 | 397 | 22.45 | 6.17 |
| Al | 1 | 1.814 | 42.285 | 54.976 | 86.463 | 396 | 22.39 | 6.16 |
| Al | 1 | 1.838 | 39.331 | 52.926 | 85.268 | 341 | 19.56 | 5.33 |
| Al | 1 | 1.841 | 39.237 | 52.832 | 85.207 | 338 | 19.43 | 5.29 |
| Dy | 1 | 2.241 | 12.418 | 40.516 | 78.446 | 231 | 0.41 | 0.11 |
| Dy | 1 | 2.249 | 12.313 | 40.481 | 78.428 | 227 | 0.40 | 0.10 |
| Dy | 1 | 2.181 | 13.171 | 40.721 | 78.547 | 257 | 0.46 | 0.12 |
| Dy | 1 | 2.155 | 12.555 | 40.681 | 78.529 | 253 | 0.45 | 0.12 |
| Dy | 1 | 2.164 | 12.612 | 40.659 | 78.517 | 249 | 0.45 | 0.11 |
| Dy | 1 | 2.166 | 12.946 | 40.654 | 78.513 | 248 | 0.44 | 0.11 |
| Dy | 1 | 2.161 | 13.458 | 40.763 | 78.571 | 264 | 0.47 | 0.12 |
| Dy | 1 | 2.159 | 13.522 | 40.782 | 78.581 | 266 | 0.47 | 0.12 |
| Dy | 1 | 2.213 | 12.541 | 40.529 | 78.451 | 232 | 0.41 | 0.11 |
| Dy | 1 | 2.220 | 12.341 | 40.467 | 78.419 | 224 | 0.40 | 0.10 |

## Limits

As a test, six supercells were drawn from the harmonic phonons' own distribution of displacements, with zero-point motion. This is the rms force that the harmonic constants miss in them, as a share of the whole, at the first of 100, 300 and 600 K where it passes 40%. The test's supercell is smaller than the phonons', and has harmonic constants of its own. A large share need not shift an element's mean frequency much.

| T (K) | All atoms of S1 | N | F | Al | Dy |
| --- | --- | --- | --- | --- | --- |
| 600 | 35% | 24% | 41% | 26% | 41% |

The motion is harmonic, so the peaks are symmetric. These values have no error bar of their own. For Dy in S1 41% of the rms force isn't harmonic at 600 K, so that element's motion is rough from there. No separate long-range electric term is added to the phonons, so the splitting of longitudinal from transverse optical modes is missing at Γ and rough near it. Neutrons are strongly absorbed by natural Dy, and that absorption is left out.
